# The search for the structures of LiAgH2O2

The nominal charges in LiAgH2O2 are Li +1, Ag +1, H +1 and O -2. A search relaxed 30999 starts, in cells of up to 54 atoms, and found 2253 distinct states, numbered from the lowest. These energies come from a learned interatomic potential, not from DFT, and are for static structures at zero pressure. They are in meV per atom above the lowest state. A structure is given by its space group, its conventional cell in Å and degrees, and one atom of each site, with its Wyckoff position and fractional coordinates. Wave vectors and meshes refer to the primitive cell that was calculated, which isn't always the one printed. An atom's neighbours are those within 1.2 times the distance of its nearest, with each distance scaled by the two atoms' covalent radii, and any within the sum of those radii.

## The course of the search

Of the states, 25 lie within 5 meV/atom of the lowest, 143 within 10, 648 within 25, 1259 within 50 and 2160 within 100. After the first search, 3 more lineages each began from starts of their own, and then all were merged. Before the merger the first search ended at 0.0 meV/atom, and the others at 0.0, 0.0 and 0.0. Of the single starts from known types or random cells, 23 relaxed straight to the lowest state, or were merged with one that did; a search can also get there by changing other states. Within 50 meV/atom of it, starts reached 1257 states, 902 of them only once and 126 twice. By the Chao1 estimate about 3200 more in that range were missed.

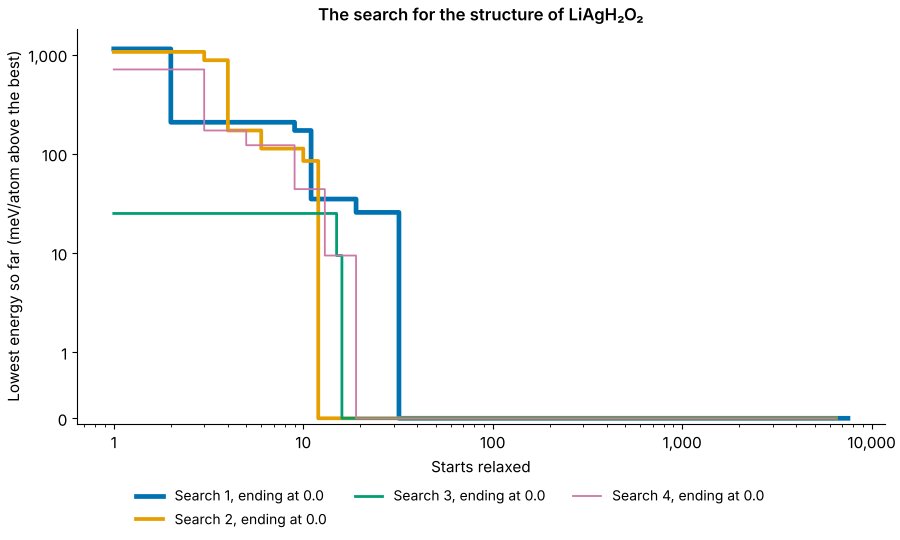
The lowest energy against the number of starts in 4 independent searches, which ended at 0.0, 0.0, 0.0 and 0.0 meV/atom above the lowest state. They were then merged, and 3,960 more starts, not shown, found nothing lower. The energy axis is linear up to 1 meV/atom and logarithmic above.

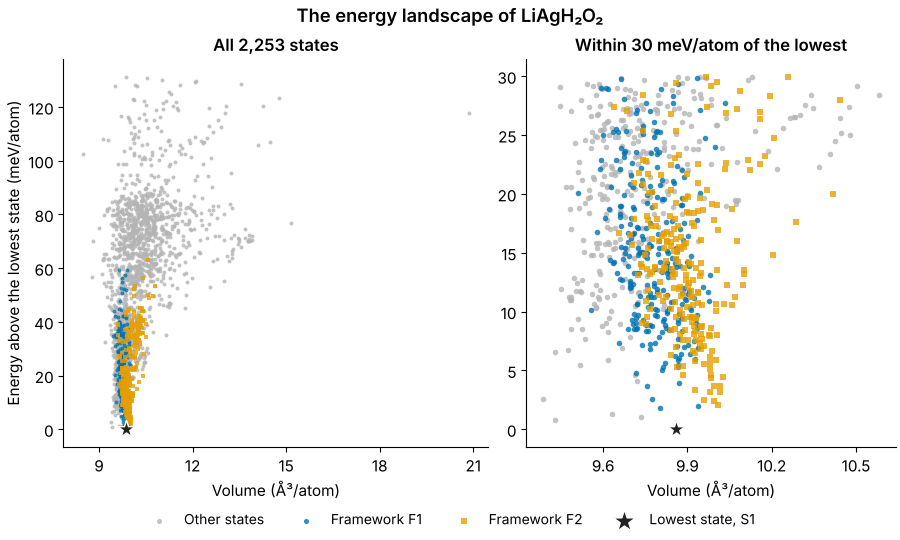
The energy and volume of the 2,253 states that the search relaxed fully, of which 795 lie within 30 meV/atom of the lowest. The lowest, S1, has space group P-1 and 9.86 Å³/atom. Only the lower starts were followed to the end, so high states are under-counted. A framework's colour marks any state that loosely matches its geometry, in a cell of any size.

## The low-lying structures

S1, with 12 atoms in the cell that was calculated:
P-1; a 3.150, b 5.665, c 6.912, α 95.8, β 101.1, γ 99.4
Li 2i 0.964 0.836 0.117
Ag 2i 0.304 0.237 0.486
H 2i 0.217 0.768 0.834
H 2i 0.351 0.528 0.183
O 2i 0.930 0.811 0.822
O 2i 0.534 0.300 0.792
Li has 4 O at 1.88–2.01 Å; Ag has 2 O at 2.07–2.09 Å; H has 1 O at 0.97 Å.
Volume 9.86 Å³/atom. Energy 0.0 meV/atom.
By those neighbours, the Li polyhedra share corners and edges with one another and form chains; no two Ag share an anion; no two H share an anion. All the bonds between cations and anions together form sheets.

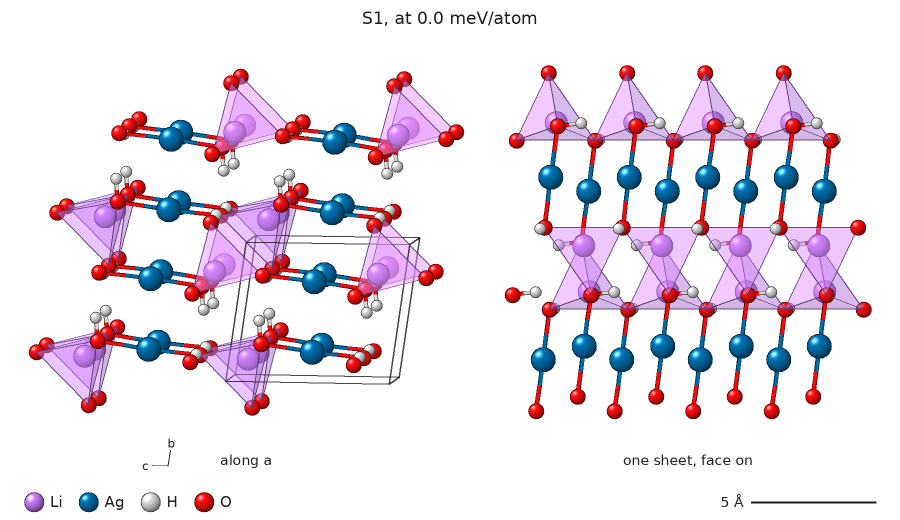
S1, at 0.0 meV/atom, seen along a (left) and as one sheet, face on (right), with its conventional cell outlined. Polyhedra are drawn round Li.

S2, with 24 atoms in the cell that was calculated:
P21/c; a 7.061, b 5.925, c 5.667, α 90.0, β 107.4, γ 90.0
Li 4e 0.385 0.660 0.024
Ag 4e 0.981 0.615 0.236
H 4e 0.333 0.422 0.659
H 4e 0.312 0.066 0.807
O 4e 0.713 0.096 0.196
O 4e 0.326 0.118 0.321
Li has 4 O at 1.90–1.98 Å; Ag has 2 O at 2.08–2.09 Å; H has 1 O at 0.97–0.98 Å.
Volume 9.43 Å³/atom. Energy +0.8 meV/atom.
By those neighbours, the Li polyhedra share corners and edges with one another and form sheets; no two Ag share an anion; no two H share an anion. All the bonds between cations and anions together form a three-dimensional network.

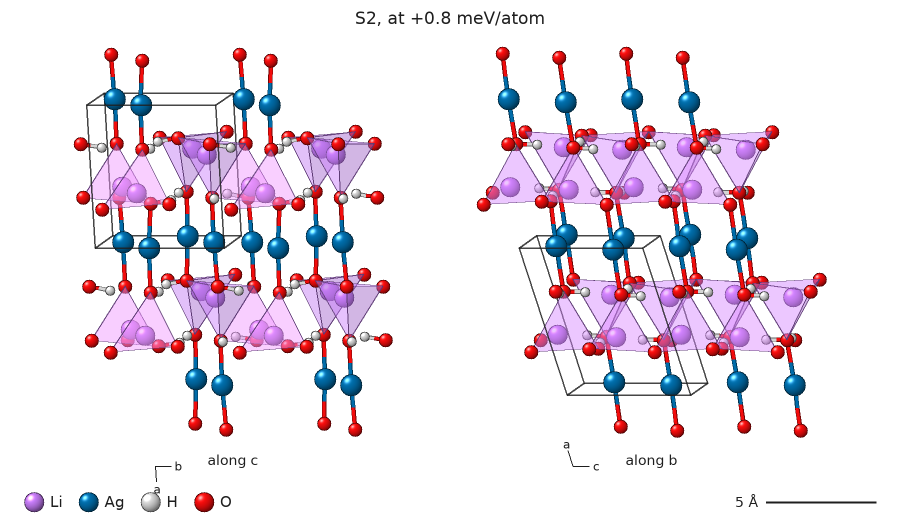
S2, at +0.8 meV/atom, seen along c (left) and along b (right), with its conventional cell outlined. Polyhedra are drawn round Li.

S3, with 24 atoms in the cell that was calculated:
P21/c; a 7.038, b 6.072, c 5.662, α 90.0, β 105.1, γ 90.0
Li 4e 0.874 0.648 0.502
Ag 4e 0.473 0.635 0.720
H 4e 0.147 0.667 0.812
H 4e 0.192 0.968 0.666
O 4e 0.776 0.620 0.786
O 4e 0.165 0.852 0.149
Li has 4 O at 1.87–2.01 Å; Ag has 2 O at 2.07–2.10 Å; H has 1 O at 0.97 Å.
Volume 9.73 Å³/atom. Energy +1.1 meV/atom.
By those neighbours, the Li polyhedra share corners and edges with one another and form sheets; no two Ag share an anion; no two H share an anion. All the bonds between cations and anions together form a three-dimensional network.

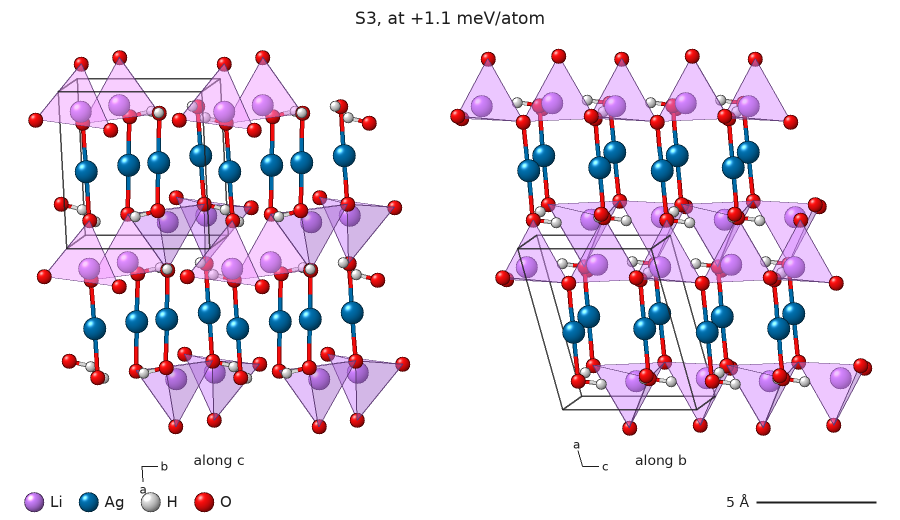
S3, at +1.1 meV/atom, seen along c (left) and along b (right), with its conventional cell outlined. Polyhedra are drawn round Li.

S4, with 24 atoms in the cell that was calculated:
Pc; a 7.035, b 5.987, c 5.715, α 90.0, β 106.2, γ 90.0
Li 2a 0.630 0.405 0.991
Li 2a 0.387 0.906 0.513
Ag 2a 0.031 0.624 0.274
Ag 2a 0.987 0.125 0.230
H 2a 0.698 0.800 0.185
H 2a 0.664 0.874 0.828
H 2a 0.320 0.300 0.319
H 2a 0.353 0.373 0.676
O 2a 0.339 0.384 0.838
O 2a 0.291 0.142 0.295
O 2a 0.679 0.885 0.666
O 2a 0.726 0.641 0.210
Li has 4 O at 1.88–1.99 Å; Ag has 2 O at 2.07–2.09 Å; H has 1 O at 0.97 Å.
Volume 9.63 Å³/atom. Energy +1.3 meV/atom.
By those neighbours, the Li polyhedra share corners and edges with one another and form sheets; no two Ag share an anion; no two H share an anion. All the bonds between cations and anions together form a three-dimensional network.

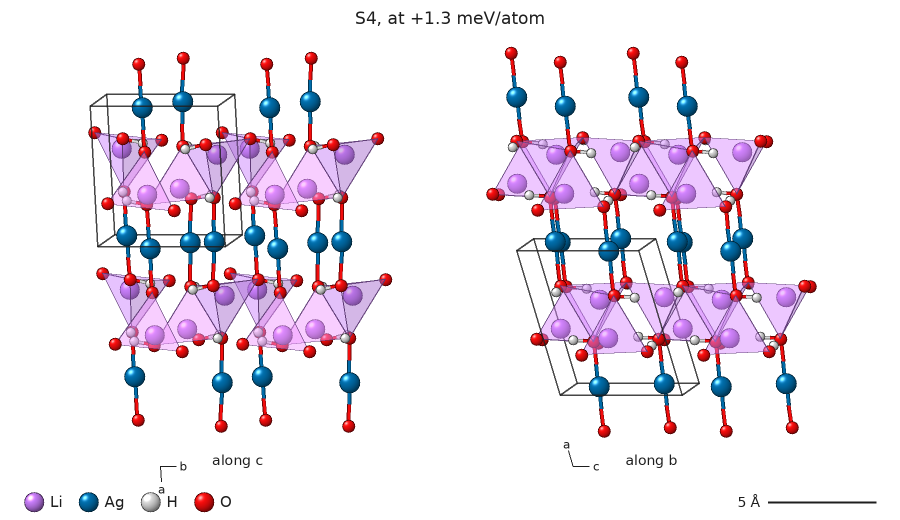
S4, at +1.3 meV/atom, seen along c (left) and along b (right), with its conventional cell outlined. Polyhedra are drawn round Li.

S5, with 36 atoms in the cell that was calculated:
P-1; a 3.151, b 5.638, c 20.098, α 89.5, β 89.0, γ 81.3
Li 2i 0.585 0.980 0.295
Li 2i 0.409 0.349 0.372
Li 2i 0.094 0.817 0.961
Ag 1g 0.000 0.500 0.500
Ag 2i 0.441 0.321 0.171
Ag 2i 0.056 0.842 0.163
Ag 1f 0.500 0.000 0.500
H 2i 0.230 0.660 0.274
H 2i 0.182 0.962 0.390
H 2i 0.799 0.370 0.278
H 2i 0.752 0.674 0.392
H 2i 0.739 0.497 0.939
H 2i 0.700 0.792 0.056
O 2i 0.519 0.321 0.274
O 2i 0.463 0.007 0.396
O 2i 0.127 0.828 0.265
O 2i 0.867 0.507 0.400
O 2i 0.020 0.161 0.940
O 2i 0.635 0.666 0.931
Li has 4 O at 1.88–2.04 Å; Ag has 2 O at 2.07–2.10 Å; H has 1 O at 0.96–0.97 Å.
Volume 9.80 Å³/atom. Energy +1.8 meV/atom.
By those neighbours, the Li polyhedra share corners and edges with one another and form chains; no two Ag share an anion; no two H share an anion. All the bonds between cations and anions together form a three-dimensional network.

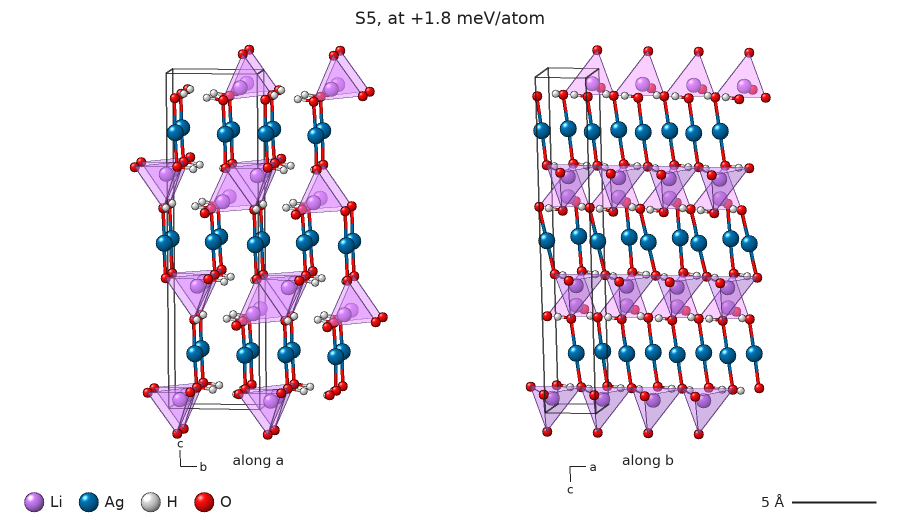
S5, at +1.8 meV/atom, seen along a (left) and along b (right), with its conventional cell outlined. Polyhedra are drawn round Li.

S6, with 36 atoms in the cell that was calculated:
P1; a 3.150, b 5.735, c 20.384, α 96.9, β 93.1, γ 101.0
Li 0.284 0.675 0.294
Li 0.446 0.346 0.038
Li 0.906 0.684 0.628
Li 0.170 0.338 0.371
Li 0.599 0.679 0.961
Li 0.761 0.352 0.705
Ag 0.047 0.274 0.170
Ag 0.686 0.745 0.161
Ag 0.724 0.278 0.504
Ag 0.389 0.747 0.496
Ag 0.361 0.279 0.837
Ag 0.997 0.751 0.829
H 0.808 0.038 0.060
H 0.924 0.981 0.272
H 0.480 0.288 0.276
H 0.257 0.736 0.055
H 0.547 0.034 0.394
H 0.542 0.992 0.606
H 0.109 0.296 0.613
H 0.696 0.696 0.388
H 0.122 0.044 0.727
H 0.237 0.986 0.939
H 0.788 0.289 0.944
H 0.568 0.741 0.722
O 0.542 0.697 0.059
O 0.192 0.323 0.273
O 0.821 0.809 0.263
O 0.912 0.211 0.068
O 0.389 0.687 0.392
O 0.824 0.333 0.607
O 0.438 0.820 0.598
O 0.636 0.207 0.402
O 0.853 0.702 0.726
O 0.503 0.328 0.940
O 0.133 0.814 0.930
O 0.227 0.216 0.735
Li has 4 O at 1.87–2.01 Å; Ag has 2 O at 2.07–2.09 Å; H has 1 O at 0.97 Å.
Volume 9.94 Å³/atom. Energy +2.0 meV/atom.
By those neighbours, the Li polyhedra share corners and edges with one another and form chains; no two Ag share an anion; no two H share an anion. All the bonds between cations and anions together form sheets.

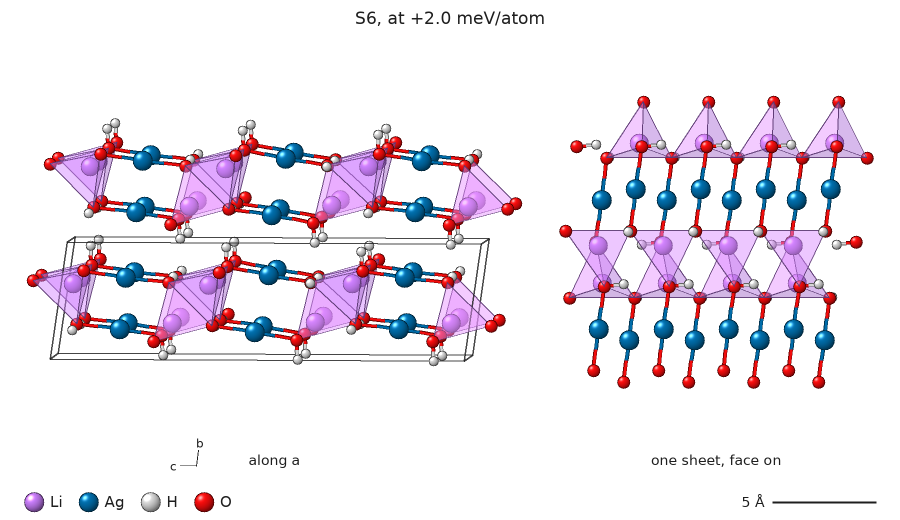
S6, at +2.0 meV/atom, seen along a (left) and as one sheet, face on (right), with its conventional cell outlined. Polyhedra are drawn round Li.

S7, with 24 atoms in the cell that was calculated:
Cc; a 13.557, b 3.151, c 11.343, α 90.0, β 97.4, γ 90.0
Li 4a 0.969 0.789 0.595
Li 4a 0.584 0.210 0.428
Ag 4a 0.783 0.751 0.395
Ag 4a 0.770 0.753 0.128
H 4a 0.935 0.284 0.748
H 4a 0.608 0.883 0.620
H 4a 0.945 0.884 0.903
H 4a 0.617 0.283 0.774
O 4a 0.923 0.291 0.662
O 4a 0.629 0.292 0.860
O 4a 0.616 0.819 0.102
O 4a 0.937 0.818 0.421
Li has 4 O at 1.88–2.01 Å; Ag has 2 O at 2.07–2.09 Å; H has 1 O at 0.97 Å.
Volume 10.01 Å³/atom. Energy +2.0 meV/atom.
By those neighbours, the Li polyhedra share corners and edges with one another and form chains; no two Ag share an anion; no two H share an anion. All the bonds between cations and anions together form sheets.

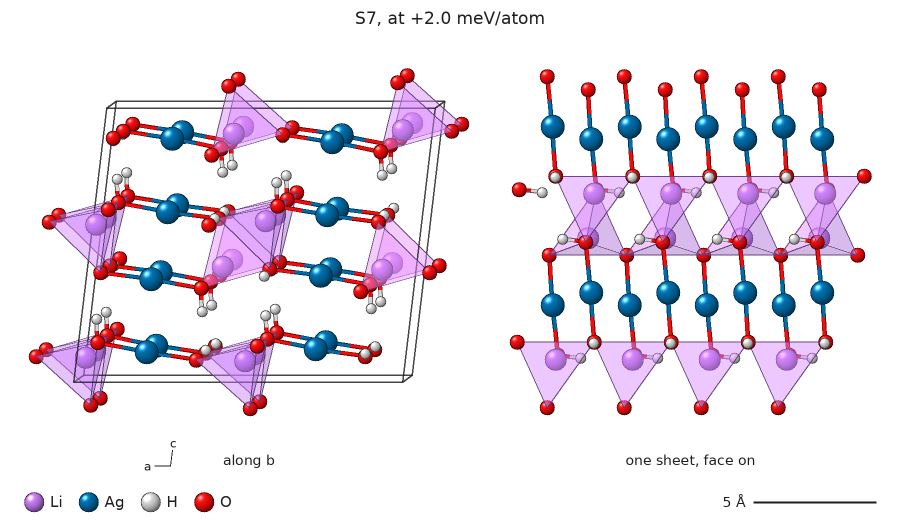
S7, at +2.0 meV/atom, seen along b (left) and as one sheet, face on (right), with its conventional cell outlined. Polyhedra are drawn round Li.

S8, with 48 atoms in the cell that was calculated:
P1; a 3.150, b 11.327, c 13.566, α 97.4, β 90.5, γ 91.9
Li 0.296 0.604 0.469
Li 0.793 0.437 0.084
Li 0.722 0.103 0.467
Li 0.291 0.935 0.084
Li 0.829 0.604 0.968
Li 0.220 0.435 0.584
Li 0.236 0.102 0.968
Li 0.791 0.937 0.584
Ag 0.292 0.404 0.282
Ag 0.277 0.136 0.269
Ag 0.739 0.902 0.282
Ag 0.833 0.638 0.271
Ag 0.768 0.403 0.782
Ag 0.777 0.136 0.769
Ag 0.246 0.903 0.783
Ag 0.285 0.637 0.770
H 0.788 0.758 0.436
H 0.194 0.624 0.110
H 0.234 0.256 0.434
H 0.378 0.909 0.444
H 0.625 0.415 0.447
H 0.799 0.782 0.118
H 0.651 0.126 0.108
H 0.287 0.283 0.116
H 0.322 0.757 0.935
H 0.902 0.625 0.609
H 0.751 0.256 0.935
H 0.888 0.908 0.944
H 0.152 0.415 0.942
H 0.282 0.784 0.617
H 0.134 0.131 0.607
H 0.721 0.282 0.616
O 0.802 0.672 0.424
O 0.783 0.868 0.129
O 0.350 0.110 0.115
O 0.227 0.170 0.422
O 0.285 0.369 0.128
O 0.327 0.430 0.437
O 0.890 0.611 0.116
O 0.676 0.928 0.437
O 0.340 0.672 0.923
O 0.286 0.870 0.629
O 0.836 0.112 0.615
O 0.740 0.169 0.922
O 0.712 0.368 0.628
O 0.852 0.430 0.936
O 0.200 0.609 0.615
O 0.186 0.928 0.937
Li has 4 O at 1.87–2.02 Å; Ag has 2 O at 2.07–2.09 Å; H has 1 O at 0.97 Å.
Volume 9.99 Å³/atom. Energy +2.4 meV/atom.
By those neighbours, the Li polyhedra share corners and edges with one another and form chains; no two Ag share an anion; no two H share an anion. All the bonds between cations and anions together form sheets.

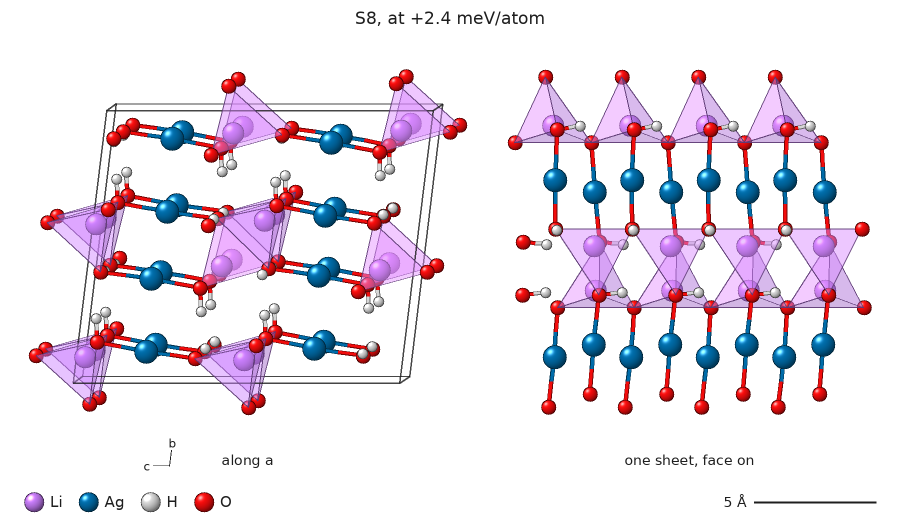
S8, at +2.4 meV/atom, seen along a (left) and as one sheet, face on (right), with its conventional cell outlined. Polyhedra are drawn round Li.

S9, with 24 atoms in the cell that was calculated:
P1; a 3.149, b 6.943, c 11.292, α 82.0, β 86.6, γ 78.0
Li 0.826 0.388 0.166
Li 0.678 0.622 0.333
Li 0.348 0.388 0.664
Li 0.279 0.622 0.830
Ag 0.946 0.016 0.368
Ag 0.515 0.994 0.132
Ag 0.527 0.020 0.864
Ag 0.101 0.992 0.630
H 0.329 0.666 0.145
H 0.443 0.340 0.357
H 0.160 0.686 0.487
H 0.371 0.325 0.012
H 0.616 0.669 0.633
H 0.999 0.341 0.857
H 0.723 0.689 0.983
H 0.871 0.322 0.511
O 0.619 0.684 0.158
O 0.120 0.710 0.401
O 0.752 0.326 0.341
O 0.382 0.300 0.098
O 0.310 0.683 0.654
O 0.724 0.714 0.897
O 0.308 0.328 0.839
O 0.906 0.297 0.597
Li has 4 O at 1.88–2.02 Å; Ag has 2 O at 2.07–2.09 Å; H has 1 O at 0.97 Å.
Volume 9.96 Å³/atom. Energy +2.5 meV/atom.
By those neighbours, the Li polyhedra share corners and edges with one another and form chains; no two Ag share an anion; no two H share an anion. All the bonds between cations and anions together form sheets.

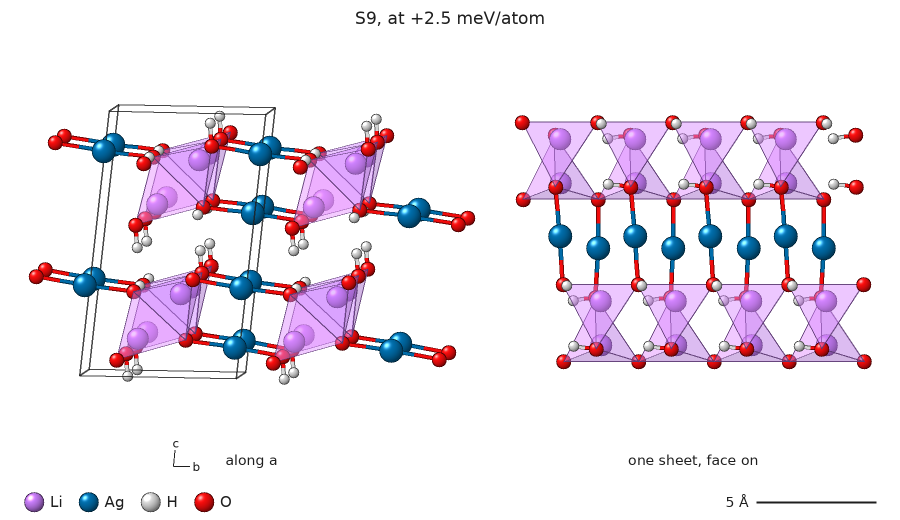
S9, at +2.5 meV/atom, seen along a (left) and as one sheet, face on (right), with its conventional cell outlined. Polyhedra are drawn round Li.

S10, with 24 atoms in the cell that was calculated:
P-1; a 5.665, b 5.926, c 6.907, α 102.5, β 95.6, γ 90.1
Li 2i 0.587 0.687 0.609
Li 2i 0.915 0.131 0.389
Ag 2i 0.992 0.752 0.015
Ag 1e 0.500 0.500 0.000
Ag 1d 0.500 0.000 0.000
H 2i 0.405 0.119 0.679
H 2i 0.746 0.112 0.672
H 2i 0.096 0.520 0.314
H 2i 0.753 0.519 0.319
O 2i 0.588 0.561 0.313
O 2i 0.085 0.353 0.292
O 2i 0.911 0.157 0.678
O 2i 0.417 0.960 0.698
Li has 4 O at 1.90–2.02 Å; Ag has 2 O at 2.06–2.12 Å; H has 1 O at 0.97 Å.
Volume 9.39 Å³/atom. Energy +2.5 meV/atom.
By those neighbours, the Li polyhedra share corners and edges with one another and form sheets; no two Ag share an anion; no two H share an anion. All the bonds between cations and anions together form a three-dimensional network.

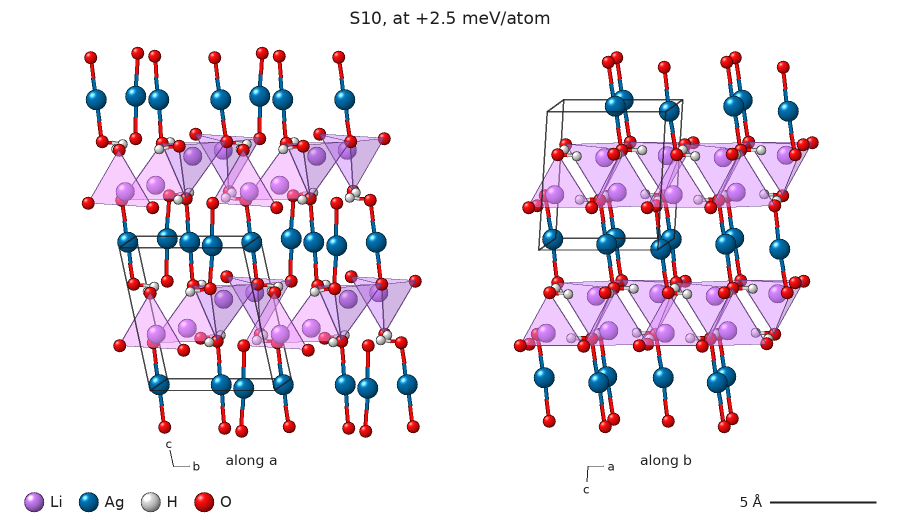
S10, at +2.5 meV/atom, seen along a (left) and along b (right), with its conventional cell outlined. Polyhedra are drawn round Li.

S11, with 24 atoms in the cell that was calculated:
P-1; a 3.151, b 5.627, c 13.475, α 85.7, β 83.9, γ 81.6
Li 2i 0.568 0.570 0.693
Li 2i 0.687 0.182 0.808
Ag 2i 0.198 0.741 0.494
Ag 1e 0.500 0.500 0.000
Ag 1a 0.000 0.000 0.000
H 2i 0.061 0.104 0.339
H 2i 0.634 0.816 0.334
H 2i 0.900 0.567 0.835
H 2i 0.327 0.853 0.838
O 2i 0.351 0.766 0.340
O 2i 0.951 0.271 0.352
O 2i 0.615 0.520 0.843
O 2i 0.207 0.018 0.849
Li has 4 O at 1.88–2.04 Å; Ag has 2 O at 2.07–2.10 Å; H has 1 O at 0.97 Å.
Volume 9.78 Å³/atom. Energy +2.6 meV/atom.
By those neighbours, the Li polyhedra share corners and edges with one another and form chains; no two Ag share an anion; no two H share an anion. All the bonds between cations and anions together form a three-dimensional network.

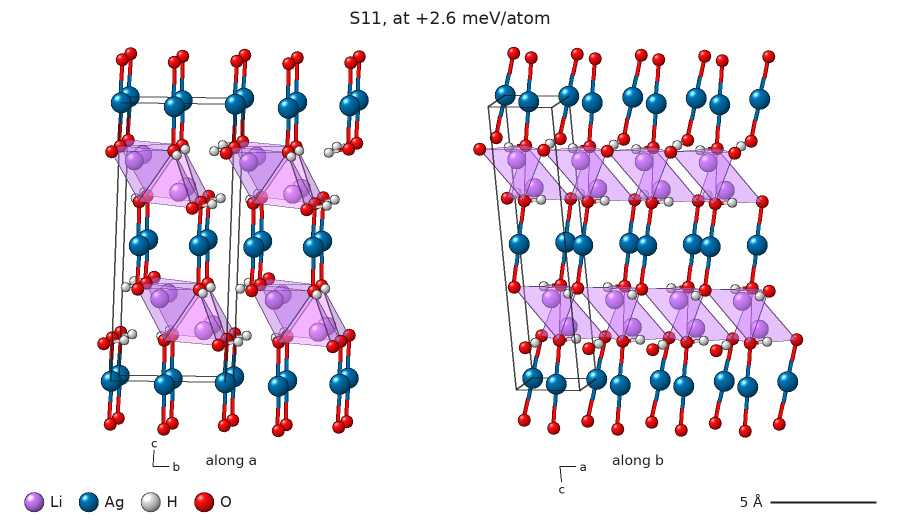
S11, at +2.6 meV/atom, seen along a (left) and along b (right), with its conventional cell outlined. Polyhedra are drawn round Li.

S12, with 24 atoms in the cell that was calculated:
P-1; a 3.150, b 5.885, c 13.562, α 97.1, β 90.0, γ 105.3
Li 2i 0.902 0.331 0.558
Li 2i 0.570 0.669 0.942
Ag 2i 0.082 0.733 0.744
Ag 2i 0.352 0.267 0.756
H 2i 0.012 0.297 0.919
H 2i 0.715 0.705 0.581
H 2i 0.247 0.025 0.591
H 2i 0.219 0.975 0.909
O 2i 0.326 0.322 0.911
O 2i 0.140 0.803 0.897
O 2i 0.340 0.197 0.603
O 2i 0.003 0.678 0.589
Li has 4 O at 1.87–2.01 Å; Ag has 2 O at 2.07–2.09 Å; H has 1 O at 0.97 Å.
Volume 10.02 Å³/atom. Energy +3.2 meV/atom.
By those neighbours, the Li polyhedra share corners and edges with one another and form chains; no two Ag share an anion; no two H share an anion. All the bonds between cations and anions together form sheets.

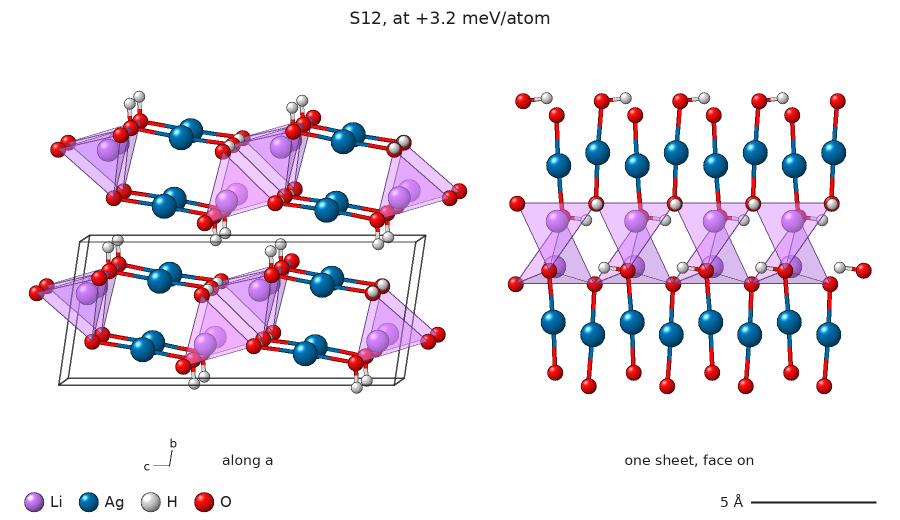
S12, at +3.2 meV/atom, seen along a (left) and as one sheet, face on (right), with its conventional cell outlined. Polyhedra are drawn round Li.

S13, with 24 atoms in the cell that was calculated:
P2/c; a 8.250, b 3.148, c 11.304, α 90.0, β 125.3, γ 90.0
Li 4g 0.616 0.296 0.392
Ag 4g 0.012 0.741 0.623
H 4g 0.329 0.353 0.771
H 4g 0.319 0.783 0.922
O 4g 0.294 0.800 0.996
O 4g 0.320 0.654 0.751
Li has 4 O at 1.87–2.01 Å; Ag has 2 O at 2.07–2.09 Å; H has 1 O at 0.97 Å.
Volume 9.98 Å³/atom. Energy +3.2 meV/atom.
By those neighbours, the Li polyhedra share corners and edges with one another and form chains; no two Ag share an anion; no two H share an anion. All the bonds between cations and anions together form sheets.

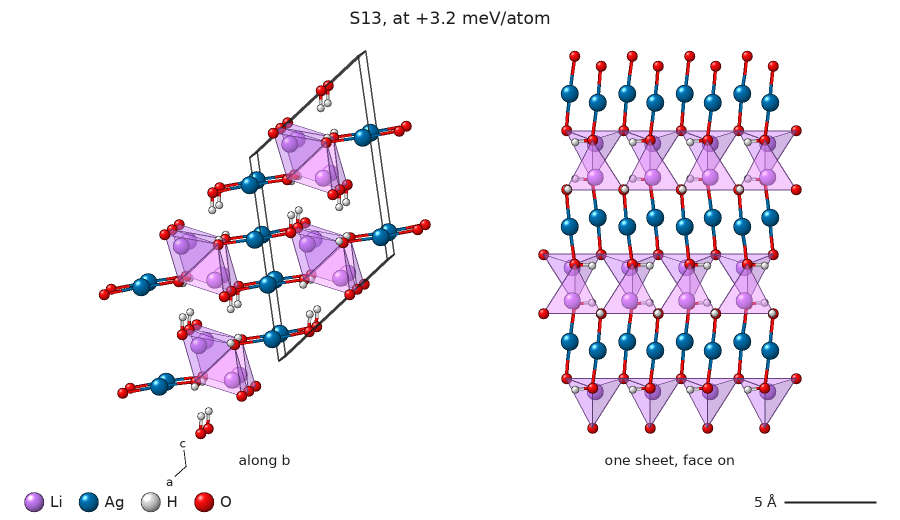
S13, at +3.2 meV/atom, seen along b (left) and as one sheet, face on (right), with its conventional cell outlined. Polyhedra are drawn round Li.

S14, with 24 atoms in the cell that was calculated:
P-1; a 3.148, b 6.986, c 11.211, α 82.8, β 89.9, γ 77.0
Li 2i 0.242 0.881 0.667
Li 2i 0.878 0.881 0.167
Ag 2i 0.401 0.513 0.868
Ag 2i 0.915 0.487 0.632
H 2i 0.098 0.161 0.140
H 2i 0.192 0.182 0.488
H 2i 0.742 0.161 0.641
H 2i 0.624 0.182 0.988
O 2i 0.791 0.178 0.157
O 2i 0.217 0.207 0.401
O 2i 0.032 0.178 0.657
O 2i 0.575 0.207 0.901
Li has 4 O at 1.87–2.02 Å; Ag has 2 O at 2.07–2.09 Å; H has 1 O at 0.97 Å.
Volume 9.93 Å³/atom. Energy +3.3 meV/atom.
By those neighbours, the Li polyhedra share corners and edges with one another and form chains; no two Ag share an anion; no two H share an anion. All the bonds between cations and anions together form sheets.

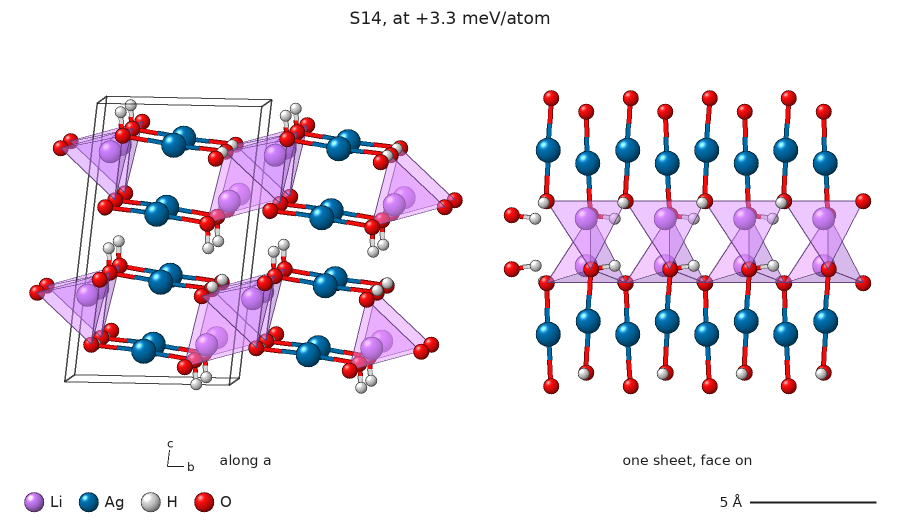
S14, at +3.3 meV/atom, seen along a (left) and as one sheet, face on (right), with its conventional cell outlined. Polyhedra are drawn round Li.

S15, with 24 atoms in the cell that was calculated:
C2/c; a 11.354, b 3.150, c 13.554, α 90.0, β 97.3, γ 90.0
Li 8f 0.585 0.803 0.192
Ag 8f 0.883 0.266 0.006
H 8f 0.601 0.167 0.336
H 8f 0.763 0.811 0.341
O 8f 0.589 0.863 0.340
O 8f 0.849 0.804 0.353
Li has 4 O at 1.88–2.01 Å; Ag has 2 O at 2.07–2.09 Å; H has 1 O at 0.97 Å.
Volume 10.02 Å³/atom. Energy +3.7 meV/atom.
By those neighbours, the Li polyhedra share corners and edges with one another and form chains; no two Ag share an anion; no two H share an anion. All the bonds between cations and anions together form sheets.

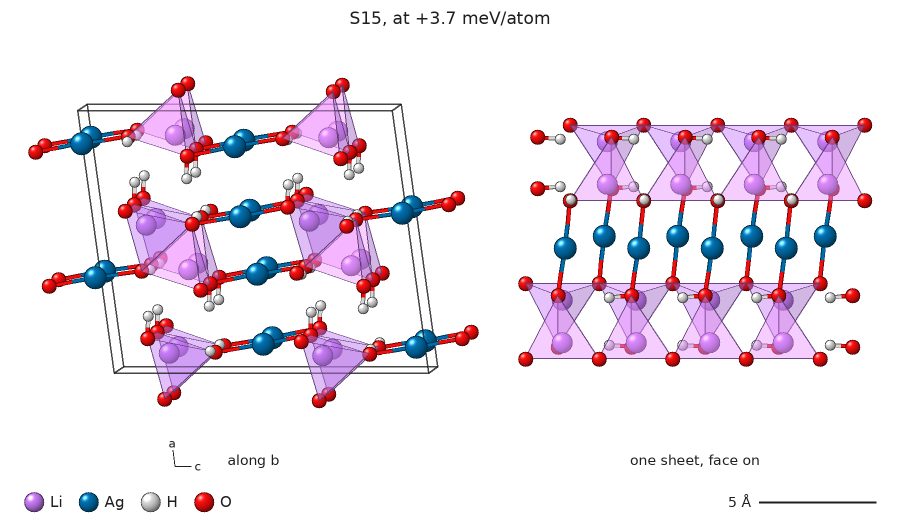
S15, at +3.7 meV/atom, seen along b (left) and as one sheet, face on (right), with its conventional cell outlined. Polyhedra are drawn round Li.

S16, with 48 atoms in the cell that was calculated:
P2; a 11.306, b 3.150, c 13.580, α 90.0, β 97.3, γ 90.0
Li 2e 0.583 0.284 0.441
Li 2e 0.915 0.273 0.057
Li 2e 0.916 0.677 0.558
Li 2e 0.585 0.797 0.942
Ag 2e 0.883 0.236 0.756
Ag 2e 0.883 0.712 0.256
Ag 2e 0.617 0.308 0.744
Ag 2e 0.617 0.815 0.244
H 2e 0.762 0.789 0.091
H 2e 0.607 0.645 0.581
H 2e 0.738 0.761 0.410
H 2e 0.901 0.637 0.914
H 2e 0.602 0.170 0.082
H 2e 0.762 0.197 0.591
H 2e 0.893 0.326 0.415
H 2e 0.738 0.294 0.909
O 2e 0.652 0.786 0.397
O 2e 0.911 0.333 0.909
O 2e 0.849 0.774 0.103
O 2e 0.591 0.346 0.589
O 2e 0.909 0.627 0.410
O 2e 0.651 0.296 0.897
O 2e 0.590 0.868 0.090
O 2e 0.848 0.172 0.603
Li has 4 O at 1.87–2.02 Å; Ag has 2 O at 2.07–2.09 Å; H has 1 O at 0.97 Å.
Volume 9.99 Å³/atom. Energy +3.7 meV/atom.
By those neighbours, the Li polyhedra share corners and edges with one another and form chains; no two Ag share an anion; no two H share an anion. All the bonds between cations and anions together form sheets.

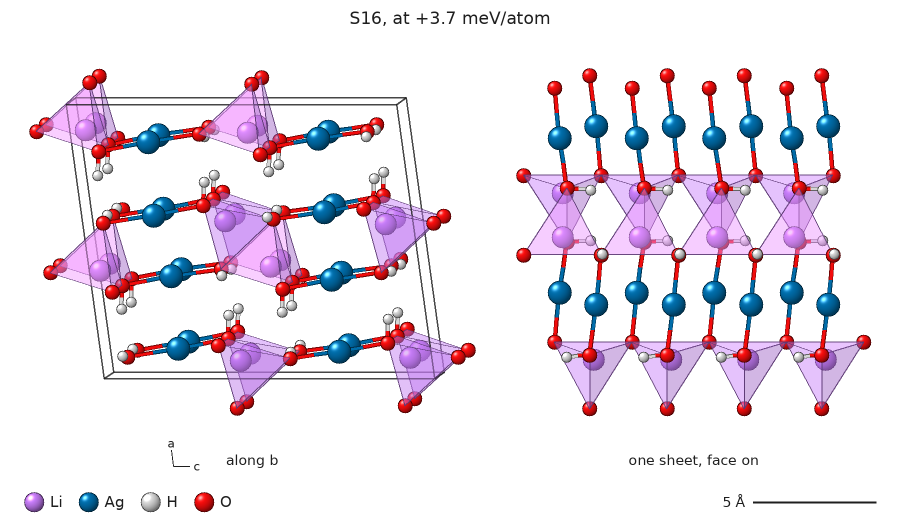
S16, at +3.7 meV/atom, seen along b (left) and as one sheet, face on (right), with its conventional cell outlined. Polyhedra are drawn round Li.

S17, with 24 atoms in the cell that was calculated:
P21/c; a 3.151, b 13.496, c 6.001, α 90.0, β 113.5, γ 90.0
Li 4e 0.598 0.938 0.679
Ag 4e 0.276 0.759 0.331
H 4e 0.273 0.907 0.003
H 4e 0.027 0.072 0.721
O 4e 0.222 0.894 0.835
O 4e 0.701 0.086 0.671
Li has 4 O at 1.88–2.02 Å; Ag has 2 O at 2.07–2.09 Å; H has 1 O at 0.97 Å.
Volume 9.76 Å³/atom. Energy +3.7 meV/atom.
By those neighbours, the Li polyhedra share corners and edges with one another and form chains; no two Ag share an anion; no two H share an anion. All the bonds between cations and anions together form a three-dimensional network.

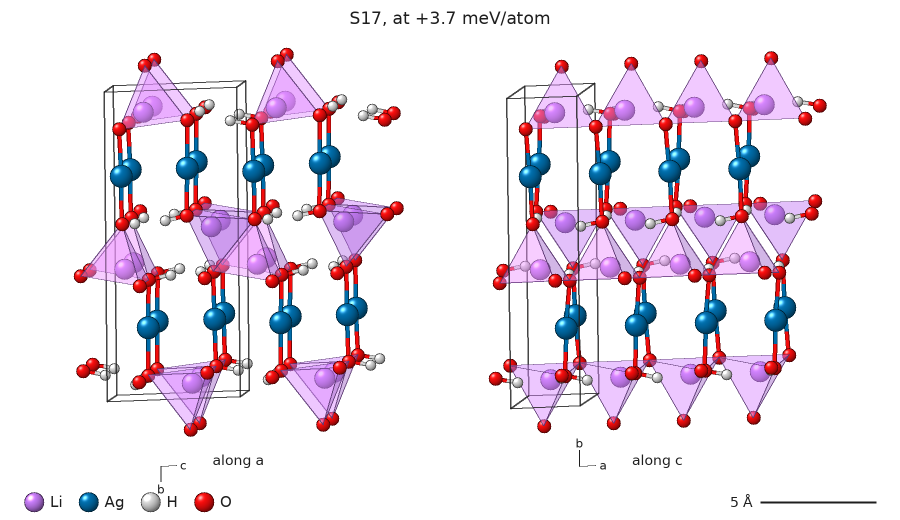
S17, at +3.7 meV/atom, seen along a (left) and along c (right), with its conventional cell outlined. Polyhedra are drawn round Li.

S18, with 36 atoms in the cell that was calculated:
P1; a 3.148, b 5.696, c 20.113, α 90.0, β 89.8, γ 80.1
Li 0.561 0.995 0.298
Li 0.387 0.368 0.374
Li 0.012 0.819 0.964
Li 0.863 0.197 0.041
Li 0.586 0.671 0.630
Li 0.419 0.043 0.707
Ag 0.986 0.519 0.502
Ag 0.399 0.333 0.174
Ag 0.028 0.856 0.166
Ag 0.870 0.172 0.839
Ag 0.522 0.696 0.831
Ag 0.489 0.020 0.502
H 0.207 0.676 0.277
H 0.161 0.986 0.392
H 0.770 0.380 0.280
H 0.728 0.692 0.394
H 0.642 0.504 0.942
H 0.653 0.814 0.060
H 0.504 0.164 0.946
H 0.214 0.514 0.063
H 0.246 0.347 0.610
H 0.197 0.659 0.722
H 0.815 0.053 0.613
H 0.774 0.363 0.728
O 0.489 0.335 0.277
O 0.444 0.027 0.398
O 0.107 0.844 0.268
O 0.841 0.525 0.402
O 0.812 0.159 0.942
O 0.938 0.854 0.063
O 0.557 0.674 0.934
O 0.316 0.346 0.072
O 0.533 0.011 0.607
O 0.477 0.704 0.728
O 0.131 0.513 0.603
O 0.876 0.195 0.736
Li has 4 O at 1.87–2.05 Å; Ag has 2 O at 2.07–2.10 Å; H has 1 O at 0.97 Å.
Volume 9.87 Å³/atom. Energy +3.9 meV/atom.

S19, with 24 atoms in the cell that was calculated:
P21/c; a 6.910, b 6.815, c 5.096, α 90.0, β 103.5, γ 90.0
Li 4e 0.117 0.374 0.420
Ag 4e 0.513 0.374 0.244
H 4e 0.825 0.531 0.033
H 4e 0.833 0.289 0.544
O 4e 0.178 0.874 0.111
O 4e 0.207 0.366 0.100
Li has 4 O at 1.88–2.01 Å; Ag has 2 O at 2.07–2.09 Å; H has 1 O at 0.96–0.97 Å.
Volume 9.72 Å³/atom. Energy +4.1 meV/atom.
By those neighbours, the Li polyhedra share corners and edges with one another and form sheets; no two Ag share an anion; no two H share an anion. All the bonds between cations and anions together form a three-dimensional network.

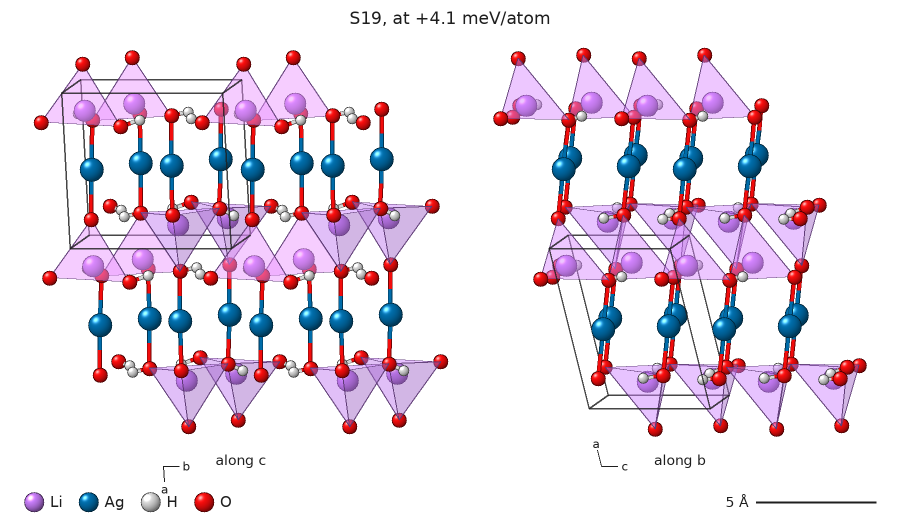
S19, at +4.1 meV/atom, seen along c (left) and along b (right), with its conventional cell outlined. Polyhedra are drawn round Li.

S20, with 24 atoms in the cell that was calculated:
C2; a 3.161, b 11.398, c 13.307, α 90.0, β 91.5, γ 90.0
Li 4c 0.021 0.098 0.804
Li 4c 0.525 0.408 0.304
Ag 2a 0.500 0.434 0.000
Ag 2a 0.500 0.169 0.000
Ag 2b 0.000 0.072 0.500
Ag 2b 0.000 0.338 0.500
H 4c 0.885 0.416 0.840
H 4c 0.528 0.258 0.834
H 4c 0.388 0.090 0.340
H 4c 0.032 0.249 0.334
O 4c 0.586 0.432 0.844
O 4c 0.523 0.174 0.845
O 4c 0.089 0.074 0.344
O 4c 0.027 0.332 0.345
Li has 4 O at 1.87–2.02 Å; Ag has 2 O at 2.06–2.10 Å; H has 1 O at 0.97 Å.
Volume 9.98 Å³/atom. Energy +4.4 meV/atom.

S21, with 12 atoms in the cell that was calculated:
C2; a 11.340, b 3.148, c 8.287, α 90.0, β 125.6, γ 90.0
Li 4c 0.643 0.000 0.117
Ag 4c 0.128 0.481 0.488
H 4c 0.019 0.128 0.836
H 4c 0.829 0.496 0.182
O 4c 0.246 0.502 0.794
O 4c 0.000 0.431 0.821
Li has 4 O at 1.87–2.02 Å; Ag has 2 O at 2.07–2.09 Å; H has 1 O at 0.97 Å.
Volume 10.03 Å³/atom. Energy +4.5 meV/atom.

S22, with 48 atoms in the cell that was calculated:
P1; a 3.149, b 5.846, c 26.811, α 91.7, β 92.1, γ 103.5
Li 0.734 0.406 0.722
Li 0.600 0.039 0.779
Li 0.587 0.376 0.528
Li 0.166 0.574 0.970
Li 0.724 0.782 0.221
Li 0.952 0.166 0.279
Li 0.353 0.958 0.028
Li 0.422 0.983 0.473
Ag 0.221 0.532 0.625
Ag 0.513 0.061 0.625
Ag 0.197 0.904 0.877
Ag 0.695 0.403 0.872
Ag 0.878 0.106 0.128
Ag 0.204 0.633 0.122
Ag 0.557 0.310 0.378
Ag 0.849 0.839 0.373
H 0.501 0.256 0.955
H 0.239 0.697 0.543
H 0.946 0.726 0.794
H 0.932 0.037 0.705
H 0.064 0.022 0.546
H 0.671 0.929 0.955
H 0.113 0.400 0.795
H 0.389 0.724 0.708
H 0.767 0.664 0.456
H 0.021 0.277 0.045
H 0.530 0.151 0.208
H 0.060 0.462 0.205
H 0.559 0.593 0.042
H 0.951 0.339 0.459
H 0.154 0.797 0.291
H 0.613 0.487 0.295
O 0.643 0.067 0.703
O 0.379 0.045 0.548
O 0.291 0.555 0.702
O 0.162 0.530 0.549
O 0.357 0.909 0.954
O 0.045 0.894 0.801
O 0.594 0.421 0.948
O 0.799 0.378 0.796
O 0.152 0.629 0.199
O 0.271 0.623 0.045
O 0.814 0.116 0.205
O 0.927 0.111 0.051
O 0.637 0.314 0.456
O 0.521 0.320 0.301
O 0.846 0.831 0.450
O 0.871 0.831 0.295
Li has 4 O at 1.87–2.05 Å; Ag has 2 O at 2.06–2.10 Å; H has 1 O at 0.97 Å.
Volume 9.98 Å³/atom. Energy +4.6 meV/atom.

S23, with 24 atoms in the cell that was calculated:
P21/m; a 3.161, b 13.381, c 5.695, α 90.0, β 99.9, γ 90.0
Li 4f 0.408 0.056 0.814
Ag 2e 0.514 0.250 0.144
Ag 2e 0.126 0.750 0.330
H 4f 0.767 0.084 0.490
H 4f 0.791 0.916 0.803
O 4f 0.863 0.096 0.659
O 4f 0.513 0.907 0.849
Li has 4 O at 1.87–2.03 Å; Ag has 2 O at 2.06–2.10 Å; H has 1 O at 0.97 Å.
Volume 9.88 Å³/atom. Energy +4.6 meV/atom.

S24, with 24 atoms in the cell that was calculated:
P-1; a 5.104, b 6.821, c 6.957, α 103.6, β 97.7, γ 90.1
Li 2i 0.858 0.348 0.385
Li 2i 0.362 0.100 0.387
Ag 1a 0.000 0.000 0.000
Ag 2i 0.512 0.758 0.013
Ag 1c 0.000 0.500 0.000
H 2i 0.624 0.574 0.678
H 2i 0.120 0.331 0.672
H 2i 0.367 0.747 0.330
H 2i 0.878 0.992 0.336
O 2i 0.516 0.832 0.321
O 2i 0.024 0.577 0.314
O 2i 0.494 0.316 0.294
O 2i 0.995 0.087 0.305
Li has 4 O at 1.88–2.04 Å; Ag has 2 O at 2.07–2.11 Å; H has 1 O at 0.96–0.97 Å.
Volume 9.71 Å³/atom. Energy +4.6 meV/atom.
By those neighbours, the Li polyhedra share corners and edges with one another and form sheets; no two Ag share an anion; no two H share an anion. All the bonds between cations and anions together form a three-dimensional network.

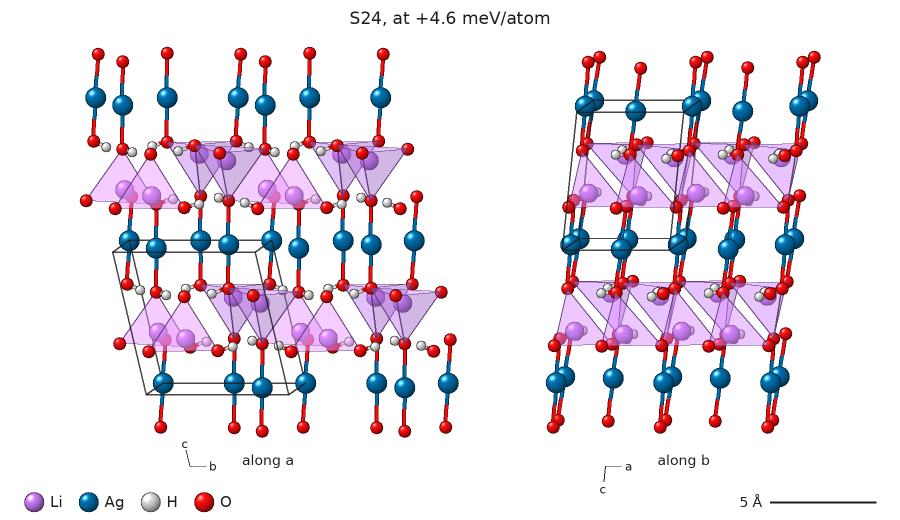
S24, at +4.6 meV/atom, seen along a (left) and along b (right), with its conventional cell outlined. Polyhedra are drawn round Li.

S25, with 12 atoms in the cell that was calculated:
P-1; a 3.151, b 5.603, c 6.896, α 75.3, β 89.3, γ 82.2
Li 2i 0.583 0.778 0.114
Ag 1f 0.500 0.000 0.500
Ag 1g 0.000 0.500 0.500
H 2i 0.235 0.434 0.173
H 2i 0.815 0.151 0.168
O 2i 0.877 0.407 0.803
O 2i 0.464 0.904 0.814
Li has 4 O at 1.88–2.03 Å; Ag has 2 O at 2.07–2.10 Å; H has 1 O at 0.97 Å.
Volume 9.72 Å³/atom. Energy +4.8 meV/atom.

S26, with 24 atoms in the cell that was calculated:
P1; a 3.157, b 5.621, c 13.754, α 100.8, β 94.8, γ 98.7
Li 0.325 0.618 0.065
Li 0.905 0.999 0.564
Li 0.101 0.191 0.948
Li 0.013 0.310 0.447
Ag 0.389 0.366 0.251
Ag 0.479 0.949 0.756
Ag 0.094 0.428 0.756
Ag 0.896 0.871 0.262
H 0.988 0.957 0.095
H 0.277 0.687 0.591
H 0.445 0.851 0.921
H 0.646 0.620 0.417
H 0.875 0.567 0.922
H 0.228 0.910 0.431
H 0.556 0.234 0.081
H 0.706 0.402 0.591
O 0.884 0.796 0.108
O 0.387 0.862 0.603
O 0.544 0.015 0.909
O 0.529 0.446 0.405
O 0.150 0.514 0.913
O 0.946 0.951 0.417
O 0.288 0.289 0.095
O 0.990 0.358 0.599
Li has 4 O at 1.87–2.07 Å; Ag has 2 O at 2.06–2.11 Å; H has 1 O at 0.97 Å.
Volume 9.81 Å³/atom. Energy +5.0 meV/atom.

S27, with 48 atoms in the cell that was calculated:
P1; a 3.160, b 5.856, c 26.666, α 89.6, β 88.9, γ 76.2
Li 0.352 0.166 0.034
Li 0.407 0.171 0.230
Li 0.541 0.787 0.283
Li 0.599 0.790 0.479
Li 0.379 0.166 0.534
Li 0.346 0.165 0.729
Li 0.517 0.786 0.785
Li 0.567 0.789 0.980
Ag 0.820 0.310 0.132
Ag 0.530 0.841 0.132
Ag 0.129 0.648 0.381
Ag 0.418 0.117 0.381
Ag 0.803 0.307 0.632
Ag 0.493 0.838 0.631
Ag 0.099 0.646 0.882
Ag 0.389 0.116 0.882
H 0.162 0.797 0.052
H 0.693 0.486 0.049
H 0.937 0.815 0.212
H 0.762 0.490 0.215
H 0.011 0.144 0.302
H 0.186 0.469 0.298
H 0.257 0.471 0.464
H 0.785 0.160 0.462
H 0.192 0.796 0.549
H 0.724 0.486 0.548
H 0.159 0.798 0.714
H 0.693 0.484 0.715
H 0.982 0.141 0.803
H 0.160 0.467 0.799
H 0.225 0.469 0.965
H 0.757 0.158 0.962
O 0.444 0.833 0.054
O 0.785 0.318 0.055
O 0.842 0.321 0.209
O 0.624 0.840 0.209
O 0.324 0.119 0.304
O 0.106 0.637 0.304
O 0.166 0.638 0.458
O 0.504 0.123 0.459
O 0.473 0.832 0.553
O 0.811 0.318 0.554
O 0.783 0.316 0.709
O 0.444 0.831 0.710
O 0.295 0.118 0.805
O 0.080 0.635 0.805
O 0.134 0.637 0.959
O 0.475 0.122 0.960
Li has 4 O at 1.87–2.03 Å; Ag has 2 O at 2.06–2.10 Å; H has 1 O at 0.97 Å.
Volume 9.98 Å³/atom. Energy +5.1 meV/atom.

S28, with 48 atoms in the cell that was calculated:
P1; a 3.139, b 5.731, c 26.848, α 93.4, β 92.1, γ 100.5
Li 0.047 0.706 0.535
Li 0.407 0.565 0.728
Li 0.621 0.952 0.786
Li 0.995 0.810 0.979
Li 0.207 0.196 0.037
Li 0.590 0.059 0.229
Li 0.782 0.438 0.290
Li 0.787 0.325 0.476
Ag 0.891 0.397 0.628
Ag 0.545 0.874 0.635
Ag 0.488 0.642 0.879
Ag 0.127 0.120 0.886
Ag 0.079 0.887 0.130
Ag 0.710 0.367 0.137
Ag 0.957 0.125 0.379
Ag 0.137 0.641 0.387
H 0.203 0.944 0.715
H 0.217 0.324 0.547
H 0.692 0.030 0.552
H 0.753 0.242 0.711
H 0.788 0.189 0.966
H 0.826 0.573 0.799
H 0.276 0.275 0.803
H 0.339 0.487 0.962
H 0.372 0.439 0.218
H 0.413 0.817 0.049
H 0.862 0.519 0.054
H 0.932 0.734 0.213
H 0.672 0.710 0.461
H 0.022 0.049 0.291
H 0.458 0.768 0.307
H 0.175 0.001 0.461
O 0.485 0.901 0.712
O 0.850 0.407 0.705
O 0.603 0.863 0.558
O 0.937 0.369 0.550
O 0.071 0.147 0.963
O 0.438 0.652 0.956
O 0.178 0.110 0.809
O 0.544 0.616 0.802
O 0.653 0.395 0.215
O 0.033 0.899 0.206
O 0.764 0.354 0.061
O 0.131 0.860 0.052
O 0.948 0.659 0.461
O 0.224 0.165 0.452
O 0.339 0.605 0.313
O 0.760 0.098 0.302
Li has 4 O at 1.88–2.03 Å; Ag has 2 O at 2.07–2.11 Å; H has 1 O at 0.97 Å.
Volume 9.86 Å³/atom. Energy +5.3 meV/atom.

S29, with 36 atoms in the cell that was calculated:
P1; a 3.150, b 5.658, c 20.279, α 97.6, β 92.6, γ 98.9
Li 0.477 0.798 0.032
Li 0.248 0.323 0.701
Li 0.708 0.657 0.290
Li 0.565 0.146 0.959
Li 0.382 0.654 0.624
Li 0.569 0.327 0.367
Ag 0.909 0.234 0.830
Ag 0.409 0.734 0.828
Ag 0.612 0.229 0.162
Ag 0.093 0.732 0.161
Ag 0.171 0.253 0.499
Ag 0.782 0.728 0.492
H 0.602 0.009 0.721
H 0.799 0.755 0.937
H 0.213 0.458 0.938
H 0.029 0.718 0.718
H 0.959 0.148 0.057
H 0.351 0.972 0.270
H 0.923 0.264 0.276
H 0.854 0.490 0.052
H 0.937 0.017 0.388
H 0.016 0.963 0.603
H 0.586 0.257 0.607
H 0.369 0.725 0.384
O 0.314 0.676 0.724
O 0.095 0.287 0.930
O 0.511 0.793 0.933
O 0.720 0.180 0.729
O 0.950 0.663 0.060
O 0.640 0.303 0.267
O 0.237 0.801 0.263
O 0.653 0.149 0.059
O 0.651 0.678 0.389
O 0.304 0.303 0.603
O 0.909 0.791 0.594
O 0.042 0.190 0.397
Li has 4 O at 1.86–2.04 Å; Ag has 2 O at 2.06–2.11 Å; H has 1 O at 0.97 Å.
Volume 9.81 Å³/atom. Energy +5.3 meV/atom.

S30, with 24 atoms in the cell that was calculated:
P1; a 3.144, b 5.700, c 13.411, α 89.0, β 88.9, γ 80.3
Li 0.063 0.294 0.550
Li 0.606 0.812 0.932
Li 0.432 0.167 0.055
Li 0.979 0.687 0.438
Ag 0.021 0.648 0.736
Ag 0.564 0.157 0.752
Ag 0.476 0.823 0.236
Ag 0.019 0.331 0.252
H 0.585 0.641 0.583
H 0.696 0.980 0.584
H 0.264 0.492 0.902
H 0.834 0.201 0.919
H 0.204 0.777 0.069
H 0.774 0.486 0.086
H 0.346 0.001 0.403
H 0.457 0.341 0.405
O 0.894 0.635 0.584
O 0.602 0.148 0.598
O 0.152 0.657 0.887
O 0.555 0.157 0.907
O 0.483 0.821 0.080
O 0.886 0.321 0.101
O 0.440 0.833 0.390
O 0.148 0.346 0.404
Li has 4 O at 1.88–2.01 Å; Ag has 2 O at 2.07–2.10 Å; H has 1 O at 0.97 Å.
Volume 9.87 Å³/atom. Energy +5.3 meV/atom.

S31, with 48 atoms in the cell that was calculated:
P1; a 3.138, b 5.761, c 26.825, α 93.3, β 92.5, γ 101.1
Li 0.038 0.701 0.532
Li 0.399 0.560 0.725
Li 0.621 0.947 0.783
Li 0.005 0.804 0.976
Li 0.226 0.191 0.034
Li 0.619 0.049 0.228
Li 0.773 0.442 0.285
Li 0.771 0.319 0.473
Ag 0.878 0.392 0.625
Ag 0.541 0.868 0.632
Ag 0.488 0.637 0.876
Ag 0.136 0.114 0.883
Ag 0.097 0.882 0.127
Ag 0.735 0.360 0.134
Ag 0.877 0.116 0.377
Ag 0.121 0.636 0.383
H 0.197 0.937 0.712
H 0.207 0.322 0.544
H 0.686 0.024 0.549
H 0.742 0.237 0.708
H 0.800 0.180 0.963
H 0.824 0.571 0.796
H 0.278 0.270 0.800
H 0.347 0.481 0.959
H 0.383 0.420 0.213
H 0.430 0.815 0.047
H 0.883 0.515 0.051
H 0.952 0.728 0.210
H 0.657 0.700 0.457
H 0.326 0.094 0.303
H 0.440 0.761 0.303
H 0.158 0.995 0.458
O 0.480 0.895 0.709
O 0.837 0.403 0.702
O 0.599 0.858 0.555
O 0.926 0.365 0.547
O 0.083 0.139 0.960
O 0.443 0.646 0.953
O 0.183 0.105 0.806
O 0.541 0.612 0.799
O 0.672 0.385 0.211
O 0.055 0.892 0.204
O 0.787 0.349 0.057
O 0.148 0.857 0.050
O 0.935 0.652 0.458
O 0.201 0.158 0.448
O 0.332 0.598 0.310
O 0.636 0.107 0.302
Li has 4 O at 1.88–2.01 Å; Ag has 2 O at 2.07–2.12 Å; H has 1 O at 0.97 Å.
Volume 9.88 Å³/atom. Energy +5.3 meV/atom.

S32, with 24 atoms in the cell that was calculated:
P1; a 3.151, b 5.697, c 13.500, α 93.0, β 96.2, γ 99.8
Li 0.470 0.646 0.930
Li 0.971 0.781 0.543
Li 0.773 0.379 0.431
Li 0.705 0.038 0.045
Ag 0.907 0.474 0.733
Ag 0.538 0.952 0.742
Ag 0.239 0.214 0.237
Ag 0.763 0.710 0.237
H 0.205 0.405 0.574
H 0.252 0.027 0.903
H 0.637 0.104 0.577
H 0.810 0.321 0.899
H 0.938 0.660 0.067
H 0.239 0.713 0.395
H 0.376 0.369 0.075
H 0.118 0.055 0.400
O 0.541 0.938 0.589
O 0.903 0.487 0.886
O 0.922 0.447 0.578
O 0.529 0.979 0.897
O 0.271 0.203 0.085
O 0.208 0.222 0.389
O 0.664 0.704 0.080
O 0.930 0.711 0.392
Li has 4 O at 1.87–2.04 Å; Ag has 2 O at 2.06–2.11 Å; H has 1 O at 0.97 Å.
Volume 9.87 Å³/atom. Energy +5.4 meV/atom.

S33, with 48 atoms in the cell that was calculated:
P1; a 5.669, b 7.046, c 11.954, α 89.5, β 89.1, γ 73.1
Li 0.002 0.108 0.417
Li 0.505 0.110 0.330
Li 0.467 0.878 0.174
Li 0.960 0.875 0.083
Li 0.037 0.097 0.921
Li 0.546 0.099 0.825
Li 0.456 0.874 0.668
Li 0.951 0.873 0.572
Ag 0.720 0.511 0.307
Ag 0.254 0.472 0.190
Ag 0.762 0.470 0.058
Ag 0.215 0.510 0.439
Ag 0.745 0.499 0.805
Ag 0.257 0.473 0.689
Ag 0.744 0.470 0.556
Ag 0.237 0.506 0.940
H 0.316 0.175 0.028
H 0.315 0.827 0.455
H 0.660 0.158 0.034
H 0.665 0.802 0.466
H 0.149 0.157 0.207
H 0.176 0.802 0.281
H 0.794 0.181 0.216
H 0.824 0.829 0.295
H 0.289 0.179 0.530
H 0.328 0.812 0.993
H 0.640 0.154 0.548
H 0.678 0.803 0.972
H 0.171 0.158 0.720
H 0.094 0.817 0.763
H 0.830 0.167 0.713
H 0.448 0.813 0.847
O 0.313 0.165 0.190
O 0.184 0.778 0.201
O 0.821 0.163 0.056
O 0.681 0.777 0.052
O 0.281 0.204 0.450
O 0.155 0.817 0.435
O 0.788 0.206 0.296
O 0.661 0.819 0.311
O 0.329 0.165 0.691
O 0.168 0.779 0.691
O 0.805 0.163 0.557
O 0.670 0.776 0.546
O 0.317 0.199 0.948
O 0.182 0.812 0.951
O 0.836 0.190 0.794
O 0.610 0.808 0.817
Li has 4 O at 1.87–2.00 Å; Ag has 2 O at 2.07–2.10 Å; H has 1 O at 0.96–0.98 Å.
Volume 9.52 Å³/atom. Energy +5.4 meV/atom.

S34, with 24 atoms in the cell that was calculated:
P1; a 3.158, b 5.798, c 13.360, α 89.7, β 89.4, γ 77.7
Li 0.556 0.827 0.556
Li 0.617 0.837 0.945
Li 0.414 0.211 0.056
Li 0.395 0.208 0.446
Ag 0.443 0.162 0.751
Ag 0.134 0.691 0.750
Ag 0.524 0.881 0.250
Ag 0.855 0.351 0.250
H 0.035 0.177 0.592
H 0.193 0.509 0.585
H 0.268 0.516 0.917
H 0.810 0.213 0.911
H 0.221 0.836 0.085
H 0.765 0.532 0.085
H 0.197 0.836 0.414
H 0.746 0.528 0.417
O 0.346 0.160 0.596
O 0.112 0.677 0.596
O 0.174 0.684 0.904
O 0.530 0.171 0.906
O 0.501 0.876 0.093
O 0.856 0.364 0.096
O 0.838 0.359 0.405
O 0.481 0.873 0.407
Li has 4 O at 1.87–2.03 Å; Ag has 2 O at 2.06–2.10 Å; H has 1 O at 0.97 Å.
Volume 9.96 Å³/atom. Energy +5.6 meV/atom.

S35, with 24 atoms in the cell that was calculated:
P1; a 3.145, b 5.628, c 13.473, α 89.5, β 89.6, γ 81.3
Li 0.539 0.823 0.559
Li 0.098 0.348 0.938
Li 0.934 0.705 0.061
Li 0.415 0.200 0.440
Ag 0.504 0.182 0.741
Ag 0.044 0.689 0.758
Ag 0.947 0.353 0.241
Ag 0.449 0.854 0.257
H 0.064 0.165 0.588
H 0.169 0.508 0.591
H 0.752 0.027 0.907
H 0.324 0.742 0.925
H 0.703 0.311 0.072
H 0.281 0.028 0.090
H 0.175 0.809 0.424
H 0.761 0.520 0.407
O 0.372 0.166 0.589
O 0.074 0.676 0.605
O 0.638 0.193 0.892
O 0.045 0.695 0.913
O 0.981 0.357 0.085
O 0.396 0.861 0.104
O 0.877 0.353 0.394
O 0.458 0.851 0.412
Li has 4 O at 1.86–2.02 Å; Ag has 2 O at 2.07–2.10 Å; H has 1 O at 0.97 Å.
Volume 9.82 Å³/atom. Energy +5.6 meV/atom.

S36, with 24 atoms in the cell that was calculated:
P-1; a 3.149, b 5.899, c 13.334, α 85.4, β 87.2, γ 76.1
Li 2i 0.672 0.820 0.193
Li 2i 0.107 0.574 0.695
Ag 1a 0.000 0.000 0.000
Ag 1c 0.000 0.500 0.000
Ag 2i 0.651 0.735 0.496
H 2i 0.468 0.543 0.844
H 2i 0.042 0.144 0.166
H 2i 0.543 0.104 0.338
H 2i 0.945 0.211 0.665
O 2i 0.184 0.506 0.846
O 2i 0.890 0.020 0.848
O 2i 0.454 0.269 0.349
O 2i 0.771 0.753 0.341
Li has 4 O at 1.88–2.03 Å; Ag has 2 O at 2.07–2.11 Å; H has 1 O at 0.97 Å.
Volume 9.98 Å³/atom. Energy +5.6 meV/atom.

S37, with 24 atoms in the cell that was calculated:
P-1; a 3.157, b 5.773, c 13.443, α 93.2, β 95.9, γ 101.3
Li 2i 0.244 0.432 0.695
Li 2i 0.548 0.165 0.194
Ag 2i 0.675 0.263 0.496
Ag 1a 0.000 0.000 0.000
Ag 1e 0.500 0.500 0.000
H 2i 0.982 0.200 0.337
H 2i 0.425 0.891 0.338
H 2i 0.981 0.499 0.846
H 2i 0.111 0.158 0.836
O 2i 0.333 0.725 0.350
O 2i 0.699 0.238 0.341
O 2i 0.025 0.992 0.847
O 2i 0.290 0.506 0.846
Li has 4 O at 1.87–2.04 Å; Ag has 2 O at 2.06–2.11 Å; H has 1 O at 0.97 Å.
Volume 9.93 Å³/atom. Energy +5.8 meV/atom.

S38, with 24 atoms in the cell that was calculated:
P1; a 3.146, b 5.706, c 13.502, α 92.9, β 95.9, γ 100.0
Li 0.674 0.563 0.297
Li 0.453 0.171 0.182
Li 0.463 0.802 0.798
Li 0.275 0.402 0.684
Ag 0.318 0.723 0.495
Ag 0.664 0.246 0.485
Ag 0.457 0.486 0.991
Ag 0.961 0.985 0.990
H 0.627 0.082 0.651
H 0.761 0.744 0.657
H 0.336 0.889 0.329
H 0.909 0.184 0.320
H 0.210 0.548 0.156
H 0.779 0.842 0.153
H 0.713 0.428 0.827
H 0.139 0.129 0.828
O 0.449 0.734 0.650
O 0.708 0.249 0.639
O 0.239 0.723 0.341
O 0.632 0.229 0.329
O 0.489 0.505 0.147
O 0.887 0.007 0.141
O 0.430 0.466 0.834
O 0.032 0.964 0.840
Li has 4 O at 1.87–2.04 Å; Ag has 2 O at 2.07–2.10 Å; H has 1 O at 0.97 Å.
Volume 9.87 Å³/atom. Energy +5.9 meV/atom.

S39, with 24 atoms in the cell that was calculated:
P21; a 3.136, b 13.352, c 5.911, α 90.0, β 104.1, γ 90.0
Li 2a 0.807 0.443 0.434
Li 2a 0.694 0.560 0.065
Ag 2a 0.751 0.259 0.089
Ag 2a 0.749 0.744 0.411
H 2a 0.476 0.412 0.749
H 2a 0.026 0.591 0.750
H 2a 0.196 0.588 0.430
H 2a 0.304 0.415 0.069
O 2a 0.378 0.397 0.584
O 2a 0.123 0.607 0.915
O 2a 0.880 0.591 0.402
O 2a 0.621 0.412 0.097
Li has 4 O at 1.89–2.00 Å; Ag has 2 O at 2.07–2.09 Å; H has 1 O at 0.97 Å.
Volume 10.00 Å³/atom. Energy +5.9 meV/atom.

S420, with 24 atoms in the cell that was calculated:
P-1; a 3.193, b 5.492, c 13.418, α 89.9, β 87.7, γ 88.9
Li 2i 0.751 0.663 0.193
Li 2i 0.753 0.165 0.308
Ag 2i 0.778 0.257 0.019
Ag 2i 0.728 0.756 0.480
H 2i 0.208 0.956 0.145
H 2i 0.142 0.332 0.177
H 2i 0.374 0.835 0.322
H 2i 0.249 0.459 0.355
O 2i 0.260 0.785 0.133
O 2i 0.845 0.305 0.172
O 2i 0.672 0.809 0.327
O 2i 0.237 0.286 0.367
Li has 4 O at 1.90–2.00 Å; Ag has 2 O at 2.07–2.09 Å; H has 1 O at 0.96–0.97 Å.
Volume 9.80 Å³/atom. Energy +17.2 meV/atom.
By those neighbours, the Li polyhedra share corners with one another and form sheets; no two Ag share an anion; no two H share an anion. All the bonds between cations and anions together form a three-dimensional network.

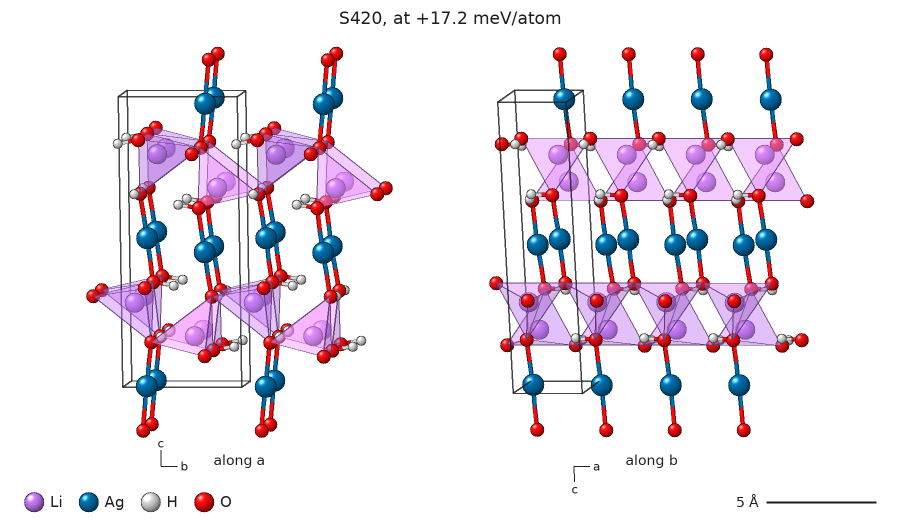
S420, at +17.2 meV/atom, seen along a (left) and along b (right), with its conventional cell outlined. Polyhedra are drawn round Li.

The lowest state's formation energy from the elements is -1.151 eV per atom. It lies at +0.5 meV/atom against the lowest mixture of the competing phases that were tried. At 0 K in this potential, LiAgH2O2 is unstable against decomposition into Ag2O, LiH3O2 and LiOH. In this potential, at 100 K LiAgH2O2 is within 5 meV/atom of Ag2O, LiH3O2 and LiOH, which is taken as too close to call; at 200 K it is within 5 meV/atom of Ag3O, LiH3O2, LiOH and O2 gas, which is taken as too close to call; at 300 K it is unstable, and would split into Ag3O, LiH3O2, LiOH and O2 gas; at 450, 600, 750 and 900 K it is unstable, and would split into Ag, LiOH, H2O gas and O2 gas.
